# Local structure and the atoms' vibrations: CeCr2AgO8, polymorph F1

The nominal charges in CeCr2AgO8 are Ce +3, Cr +6, Ag +1 and O -2.

The phonons here are calculated in the learned interatomic potential that was used for the structure search.

Total scattering and X-ray absorption fine structure see distances between atoms, blurred by vibration. Neighbours tend to move together, so the blur is less than their separate motions would give. For two atoms joined by the unit vector d, the mean square relative displacement is σ² = d·U₁·d + d·U₂·d − 2⟨(d·u₁)(d·u₂)⟩, where U is an atom's own mean square displacement and the last term is summed over all the phonons with their phases.

Polymorph F1's values are those of ordering F1-1 (P-1, 24 atoms) alone. It stands for 99% of the weight at 300 K, which is its own and that of any other orderings that weren't calculated and are assigned to it. It is periodic, so disorder among the sites isn't included.

## Polymorph F1

The phonons are the learned potential's, from a supercell of 2976 atoms and a mesh of 10×10×8 wave vectors. Distances are those of its static structure, with no thermal expansion.

### Near contacts

Each row is a set of contacts that symmetry makes equal, in the first shell of its two elements. Two elements are listed if their shortest distance is within 1.25 times the larger of their nearest-neighbour distances. A shell ends at the widest gap in their distances that begins within 1.35 times the shortest. σ² is in Å². The last column is the share of the two atoms' separate motion at 300 K that their moving together removes.

| Pair | Length (Å) | In the primitive cell | σ² at 20 K | σ² at 100 K | σ² at 200 K | σ² at 300 K | σ² at 450 K | σ² at 600 K | Correlation |
| --- | --- | --- | --- | --- | --- | --- | --- | --- | --- |
| Cr–O | 1.616 | 2 | 0.0015 | 0.0015 | 0.0015 | 0.0016 | 0.0017 | 0.0020 | 91% |
| Cr–O | 1.617 | 2 | 0.0015 | 0.0015 | 0.0015 | 0.0016 | 0.0017 | 0.0019 | 92% |
| Cr–O | 1.650 | 2 | 0.0016 | 0.0016 | 0.0016 | 0.0017 | 0.0019 | 0.0022 | 89% |
| Cr–O | 1.651 | 2 | 0.0016 | 0.0016 | 0.0017 | 0.0017 | 0.0019 | 0.0022 | 91% |
| Cr–O | 1.657 | 2 | 0.0016 | 0.0016 | 0.0017 | 0.0018 | 0.0020 | 0.0023 | 90% |
| Cr–O | 1.660 | 2 | 0.0016 | 0.0016 | 0.0017 | 0.0017 | 0.0020 | 0.0022 | 89% |
| Cr–O | 1.701 | 2 | 0.0018 | 0.0018 | 0.0018 | 0.0020 | 0.0022 | 0.0026 | 85% |
| Cr–O | 1.705 | 2 | 0.0018 | 0.0018 | 0.0019 | 0.0020 | 0.0023 | 0.0026 | 85% |
| Ag–O | 2.465 | 2 | 0.0048 | 0.0068 | 0.0109 | 0.0154 | 0.0224 | 0.0295 | 35% |
| Ag–O | 2.515 | 2 | 0.0052 | 0.0080 | 0.0132 | 0.0189 | 0.0277 | 0.0366 | 29% |
| Ag–O | 2.538 | 2 | 0.0061 | 0.0090 | 0.0148 | 0.0211 | 0.0309 | 0.0409 | 32% |
| Ag–O | 2.539 | 2 | 0.0062 | 0.0094 | 0.0155 | 0.0223 | 0.0326 | 0.0431 | 30% |
| Ag–O | 2.541 | 2 | 0.0065 | 0.0096 | 0.0159 | 0.0228 | 0.0334 | 0.0441 | 35% |
| Ag–O | 2.544 | 2 | 0.0053 | 0.0083 | 0.0140 | 0.0200 | 0.0293 | 0.0388 | 29% |
| Ag–O | 2.565 | 2 | 0.0066 | 0.0103 | 0.0174 | 0.0251 | 0.0369 | 0.0488 | 32% |
| Ag–O | 2.618 | 2 | 0.0060 | 0.0104 | 0.0180 | 0.0261 | 0.0384 | 0.0509 | 16% |
| Ce–O | 2.459 | 2 | 0.0039 | 0.0043 | 0.0057 | 0.0076 | 0.0107 | 0.0140 | 55% |
| Ce–O | 2.466 | 2 | 0.0040 | 0.0044 | 0.0060 | 0.0080 | 0.0113 | 0.0147 | 52% |
| Ce–O | 2.467 | 2 | 0.0038 | 0.0042 | 0.0056 | 0.0075 | 0.0105 | 0.0136 | 50% |
| Ce–O | 2.469 | 2 | 0.0035 | 0.0041 | 0.0056 | 0.0076 | 0.0107 | 0.0139 | 50% |
| Ce–O | 2.480 | 2 | 0.0035 | 0.0041 | 0.0058 | 0.0078 | 0.0110 | 0.0144 | 49% |
| Ce–O | 2.486 | 2 | 0.0036 | 0.0042 | 0.0058 | 0.0078 | 0.0109 | 0.0142 | 45% |
| Ce–O | 2.491 | 2 | 0.0040 | 0.0045 | 0.0061 | 0.0082 | 0.0116 | 0.0151 | 48% |
| Ce–O | 2.493 | 2 | 0.0035 | 0.0041 | 0.0058 | 0.0079 | 0.0111 | 0.0145 | 47% |

Where a shell is narrow, a measurement sees its thermal σ² and the static variance of its lengths added together. By kind, and split at any gap of over 0.2 Å, these are:

| Pair | Contacts in the primitive cell | Mean length (Å) | Static variance (Å²) | Thermal σ² at 20 K (Å²) | At 300 K | Range of lengths (Å) | Range of σ² at 300 K |
| --- | --- | --- | --- | --- | --- | --- | --- |
| Cr–O | 16 | 1.657 | 0.0010 | 0.0016 | 0.0018 | 1.616 to 1.705 | 0.0016 to 0.0020 |
| Ag–O | 16 | 2.541 | 0.0016 | 0.0058 | 0.0215 | 2.465 to 2.618 | 0.0154 to 0.0261 |
| Ce–O | 16 | 2.476 | 0.0001 | 0.0037 | 0.0078 | 2.459 to 2.493 | 0.0075 to 0.0082 |

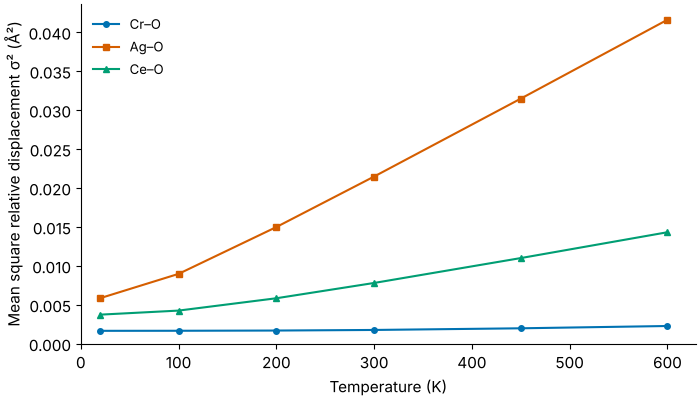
The mean σ² of each kind of near contact in F1. A stiff bond has a small value that rises slowly.

### Pair distribution

Every pair within 13.5 Å adds a Gaussian of variance σ² at its distance. With ρᵢⱼ(r) the pairs of two elements per Å and per atom, each counted from both of its atoms, ρ the atoms per Å³ and w an element's weight, G(r) = Σ wᵢ·wⱼ·ρᵢⱼ(r)/(⟨w⟩²·r) − 4πr·ρ. Here ρ = 1/12.809. For X-rays w is taken as the atomic number, and for neutrons it is the natural element's scattering length in pymatgen's table. At 300 K, in 1/Å²:

| r (Å) | X-rays | neutrons |
| --- | --- | --- |
| 1.20 | −1.18 | −1.18 |
| 1.30 | −1.28 | −1.28 |
| 1.40 | −1.37 | −1.37 |
| 1.50 | −1.45 | −1.45 |
| 1.60 | 0.63 | 1.17 |
| 1.70 | 0.71 | 1.29 |
| 1.80 | −1.67 | −1.65 |
| 1.90 | −1.86 | −1.86 |
| 2.00 | −1.96 | −1.96 |
| 2.10 | −2.04 | −2.04 |
| 2.20 | −1.99 | −2.00 |
| 2.30 | −1.24 | −1.38 |
| 2.40 | 1.23 | 0.53 |
| 2.50 | 2.48 | 1.89 |
| 2.60 | 0.61 | 2.82 |
| 2.70 | −0.73 | 3.93 |
| 2.80 | −1.55 | 2.31 |
| 2.90 | −1.78 | 1.41 |
| 3.00 | −1.69 | 1.13 |
| 3.10 | −1.77 | 0.69 |
| 3.20 | −2.19 | −0.45 |
| 3.30 | −2.34 | −1.59 |
| 3.40 | −1.51 | −1.95 |
| 3.50 | 1.11 | −1.45 |
| 3.60 | 3.66 | −0.83 |
| 3.70 | 3.12 | −0.71 |
| 3.80 | 5.09 | −0.10 |
| 3.90 | 8.20 | 0.75 |
| 4.00 | 5.28 | 0.37 |
| 4.10 | 0.52 | −0.63 |
| 4.20 | −1.17 | −1.21 |
| 4.30 | −1.19 | −1.15 |
| 4.40 | −1.19 | −0.67 |
| 4.50 | −1.54 | 0.10 |
| 4.60 | −2.05 | 0.87 |
| 4.70 | −2.36 | 1.05 |
| 4.80 | −2.14 | 0.54 |
| 4.90 | −0.92 | 0.27 |
| 5.00 | 1.36 | 1.16 |
| 5.10 | 2.73 | 2.26 |
| 5.20 | 1.48 | 2.23 |
| 5.30 | −0.84 | 1.54 |
| 5.40 | −2.37 | 0.69 |
| 5.50 | −3.32 | −0.68 |
| 5.60 | −3.97 | −2.03 |
| 5.70 | −3.90 | −2.38 |
| 5.80 | −2.99 | −1.88 |
| 5.90 | −1.97 | −1.19 |
| 6.00 | −1.82 | −0.90 |
| 6.10 | −1.66 | −0.90 |
| 6.20 | 0.48 | −0.58 |
| 6.30 | 4.89 | −0.01 |
| 6.40 | 7.54 | −0.03 |
| 6.50 | 4.82 | −0.97 |
| 6.60 | 0.41 | −1.62 |
| 6.70 | −0.85 | −0.74 |
| 6.80 | 1.39 | 1.51 |
| 6.90 | 3.93 | 3.49 |
| 7.00 | 3.61 | 3.70 |
| 7.10 | 1.91 | 2.48 |
| 7.20 | 0.70 | 1.01 |
| 7.30 | −1.56 | −0.45 |
| 7.40 | −3.72 | −1.60 |
| 7.50 | −4.23 | −1.98 |
| 7.60 | −3.13 | −1.32 |
| 7.70 | −0.81 | 0.16 |
| 7.80 | 1.43 | 1.58 |
| 7.90 | 2.48 | 2.08 |
| 8.00 | 3.29 | 1.68 |

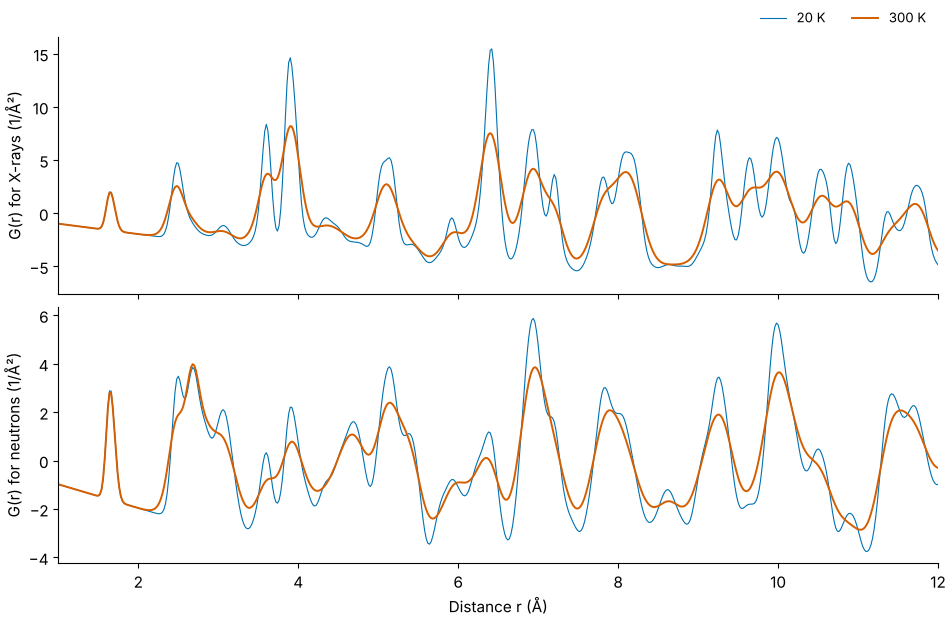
The reduced pair distribution function of F1 at 20 and 300 K, weighted for X-rays and for neutrons. The peaks' widths come from harmonic vibration alone, with no instrument's blur.

### Kinetic energies and isotopes

An atom's kinetic energy K is half of its share of every mode's energy, and its mean force constant is its mass times its mean square angular frequency. K exceeds the classical 3kT/2 by an amount that, when hot, goes as the force constant over the mass, so among one element's sites the stiffest draws the heavy isotopes most. Modes too soft to count elsewhere are given their classical energy here. For a nominal isotope one unit heavier than the element's mean mass m, whether or not it has one, ln β = (K/kT − 3/2)/(m + 1), to first order in the mass. For the first site below at 300 K that is (54.267/25.852 − 1.5)/(16.00 + 1) = 35.25×10⁻³. Between two phases at equilibrium the difference of their 1000 ln β is the vibrational part of the fractionation, per thousand. In the heaviest elements the nucleus's size matters more.

| Element | Atoms | Nearest neighbour (Å) | K at 20 K (meV) | K at 300 K | K at 600 K | Force constant (N/m) | 1000 ln β at 300 K | At 600 K |
| --- | --- | --- | --- | --- | --- | --- | --- | --- |
| O | 2 | 1.660 | 39.076 | 54.267 | 86.306 | 234 | 35.25 | 9.96 |
| O | 2 | 1.617 | 38.967 | 55.197 | 87.041 | 256 | 37.36 | 10.79 |
| O | 2 | 1.616 | 39.113 | 55.260 | 87.084 | 257 | 37.51 | 10.84 |
| O | 2 | 1.650 | 39.148 | 54.552 | 86.518 | 240 | 35.90 | 10.20 |
| O | 2 | 1.651 | 39.138 | 54.547 | 86.506 | 239 | 35.88 | 10.18 |
| O | 2 | 1.701 | 38.898 | 53.477 | 85.716 | 216 | 33.45 | 9.28 |
| O | 2 | 1.705 | 39.349 | 53.705 | 85.841 | 219 | 33.97 | 9.43 |
| O | 2 | 1.657 | 38.949 | 54.268 | 86.319 | 234 | 35.25 | 9.97 |
| Cr | 2 | 1.616 | 39.655 | 56.367 | 87.733 | 892 | 12.84 | 3.71 |
| Cr | 2 | 1.617 | 39.738 | 56.397 | 87.749 | 894 | 12.86 | 3.72 |
| Ag | 2 | 2.465 | 6.924 | 39.229 | 77.783 | 39 | 0.16 | 0.04 |
| Ce | 2 | 2.459 | 11.513 | 40.156 | 78.258 | 157 | 0.38 | 0.10 |

## Limits

As a test, six supercells were drawn from the harmonic phonons' own distribution of displacements, with zero-point motion. This is the rms force that the harmonic constants miss in them, as a share of the whole, at the first of 100, 300 and 600 K where it passes 40%. The test's supercell is smaller than the phonons', and has harmonic constants of its own. A large share need not shift an element's mean frequency much.

| T (K) | All atoms of F1 | O | Cr | Ag | Ce |
| --- | --- | --- | --- | --- | --- |
| 300 | 23% | 24% | 21% | 41% | 26% |

The motion is harmonic, so the peaks are symmetric. These values have no error bar of their own. The potential has no spins, so magnetic order, its heat capacity and its coupling to the lattice are left out. For Ag in F1 41% of the rms force isn't harmonic at 300 K, so that element's motion is rough from there. No separate long-range electric term is added to the phonons, so the splitting of longitudinal from transverse optical modes is missing at Γ and rough near it.
